# Infrared spectrum and reflectivity: TaVCu18As3PO24, polymorph S51

The nominal charges in TaVCu18As3PO24 are Ta +5, V +5, Cu +1, As +5, P +5 and O -2.

## The lines

A vibration absorbs infrared light if it moves charge. Its dipole p is the sum over the atoms of the Born charge times the mass-weighted eigenvector over the root of the mass. The modes are from r²SCAN+rVV10 and the Born charges from r²SCAN, both in our DFT code. A line's strength, averaged over directions, is 974.88 |p|² in km/mol of cells, with p in e/√amu. For the strongest, at 694 cm⁻¹ (A), that is 974.88 × 1.17120 = 1141.8 km/mol, and the cell holds one formula unit.

| cm⁻¹ | µm | Symmetry | Strength (km/mol per formula unit) | Share of all (%) | Share along x, y, z (%) | Kinetic energy and motion |
| --- | --- | --- | --- | --- | --- | --- |
| 46.0 | 217.2 | A | 2.43 | 0.0 | 42 3 56 | Cu 42%, O 30% |
| 51.9 | 192.6 | A | 1.94 | 0.0 | 86 0 14 | Cu 85% |
| 53.4 | 187.1 | A | 1.40 | 0.0 | 86 14 0 | Cu 89% |
| 57.2 | 174.7 | A | 3.43 | 0.0 | 49 13 37 | Cu 86% |
| 59.6 | 167.7 | A | 4.49 | 0.0 | 74 6 19 | Cu 95% |
| 60.7 | 164.7 | A | 0.191 | 0.0 | 52 40 8 | Cu 89% |
| 63.5 | 157.6 | A | 28.5 | 0.1 | 11 54 35 | Cu 84% |
| 67.6 | 147.9 | A | 3.93 | 0.0 | 20 72 9 | Cu 53%, Ta 27% |
| 70.5 | 141.8 | A | 1.99 | 0.0 | 99 0 0 | Cu 62%, Ta 15% |
| 73.7 | 135.7 | A | 1.38 | 0.0 | 27 1 71 | Cu 90% |
| 75.0 | 133.3 | A | 7.58 | 0.0 | 30 70 0 | Cu 63%, O 16% |
| 76.1 | 131.4 | A | 6.86 | 0.0 | 76 1 22 | Cu 89% |
| 78.5 | 127.4 | A | 6.08 | 0.0 | 0 22 78 | Cu 66%, O 17% |
| 81.1 | 123.3 | A | 16.4 | 0.1 | 6 5 89 | Cu 90% |
| 82.8 | 120.8 | A | 0.758 | 0.0 | 19 31 50 | Cu 73% |
| 83.8 | 119.4 | A | 1.41 | 0.0 | 32 10 58 | Cu 72% |
| 85.4 | 117.0 | A | 0.821 | 0.0 | 4 12 84 | Cu 82% |
| 86.1 | 116.2 | A | 4.23 | 0.0 | 2 22 76 | Cu 84% |
| 87.4 | 114.4 | A | 2.41 | 0.0 | 18 28 54 | Cu 83% |
| 89.2 | 112.2 | A | 15.4 | 0.1 | 11 2 86 | Cu 89% |
| 91.2 | 109.7 | A | 0.433 | 0.0 | 31 31 38 | Cu 75% |
| 92.3 | 108.3 | A | 3.77 | 0.0 | 21 79 0 | Cu 76% |
| 96.2 | 103.9 | A | 4.53 | 0.0 | 0 8 92 | Cu 83% |
| 98.5 | 101.5 | A | 37.2 | 0.2 | 78 0 22 | Cu 82% |
| 99.8 | 100.2 | A | 17.4 | 0.1 | 6 41 53 | Cu 74% |
| 101.9 | 98.1 | A | 1.81 | 0.0 | 55 0 45 | Cu 78% |
| 103.5 | 96.6 | A | 62.0 | 0.3 | 60 1 39 | Cu 81% |
| 105.2 | 95.0 | A | 72.2 | 0.4 | 24 62 14 | Cu 85% |
| 105.9 | 94.4 | A | 3.26 | 0.0 | 30 63 7 | Cu 80% |
| 108.1 | 92.5 | A | 22.7 | 0.1 | 2 57 41 | Cu 73% |
| 108.3 | 92.3 | A | 29.3 | 0.1 | 25 21 54 | Cu 76% |
| 111.3 | 89.9 | A | 2.76 | 0.0 | 3 63 34 | Cu 83% |
| 111.9 | 89.3 | A | 2.68 | 0.0 | 38 57 5 | Cu 81% |
| 114.9 | 87.0 | A | 4.22 | 0.0 | 32 45 22 | Cu 63%, O 17% |
| 115.2 | 86.8 | A | 1.66 | 0.0 | 5 9 86 | Cu 74% |
| 118.8 | 84.2 | A | 5.90 | 0.0 | 11 34 55 | Cu 74%, O 15% |
| 123.8 | 80.8 | A | 1.89 | 0.0 | 8 1 91 | Cu 68%, O 17% |
| 125.8 | 79.5 | A | 11.4 | 0.1 | 48 9 43 | Cu 80% |
| 128.1 | 78.1 | A | 2.54 | 0.0 | 35 34 31 | Cu 71%, O 18% |
| 132.0 | 75.8 | A | 5.60 | 0.0 | 26 7 67 | Cu 74% |
| 133.9 | 74.7 | A | 21.7 | 0.1 | 11 73 16 | Cu 71%, O 16% |
| 135.7 | 73.7 | A | 3.94 | 0.0 | 32 48 20 | Cu 72%, O 19% |
| 137.9 | 72.5 | A | 23.1 | 0.1 | 43 33 24 | Cu 78% |
| 141.4 | 70.7 | A | 11.0 | 0.1 | 32 10 58 | Cu 72%, O 25% |
| 142.6 | 70.1 | A | 19.4 | 0.1 | 33 65 2 | Cu 64%, O 20% |
| 144.7 | 69.1 | A | 22.0 | 0.1 | 19 31 50 | Cu 74%, O 18% |
| 146.0 | 68.5 | A | 294 | 1.4 | 26 46 28 | Cu 45%, O 42% |
| 148.6 | 67.3 | A | 12.9 | 0.1 | 22 9 70 | Cu 72%, O 19% |
| 151.7 | 65.9 | A | 16.6 | 0.1 | 56 37 7 | Cu 70%, O 23% |
| 152.9 | 65.4 | A | 101 | 0.5 | 3 86 11 | Cu 60%, O 28% |
| 154.2 | 64.9 | A | 0.996 | 0.0 | 43 4 52 | Cu 54%, O 37% |
| 156.6 | 63.9 | A | 1.95 | 0.0 | 0 30 70 | Cu 75%, O 16% |
| 158.7 | 63.0 | A | 2.72 | 0.0 | 0 60 40 | Cu 60%, O 34% |
| 161.1 | 62.1 | A | 19.5 | 0.1 | 13 84 3 | Cu 53%, O 34% |
| 167.3 | 59.8 | A | 82.2 | 0.4 | 54 45 1 | Cu 67%, O 28% |
| 168.8 | 59.2 | A | 57.3 | 0.3 | 87 8 5 | Cu 49%, O 38% |
| 170.1 | 58.8 | A | 41.9 | 0.2 | 17 69 14 | Cu 53%, O 37% |
| 173.1 | 57.8 | A | 1.16 | 0.0 | 18 9 73 | Cu 58%, O 36% |
| 175.3 | 57.0 | A | 55.2 | 0.3 | 20 56 24 | Cu 53%, O 32% |
| 180.1 | 55.5 | A | 65.7 | 0.3 | 63 21 17 | Cu 50%, O 36% |
| 183.9 | 54.4 | A | 36.8 | 0.2 | 18 73 9 | O 48%, Cu 30%, As 15% |
| 195.9 | 51.0 | A | 79.6 | 0.4 | 33 61 6 | O 48%, Cu 34% |
| 197.4 | 50.7 | A | 32.1 | 0.2 | 20 66 14 | O 37%, Cu 37%, As 23% |
| 200.0 | 50.0 | A | 51.7 | 0.3 | 59 17 24 | O 44%, Cu 31% |
| 203.8 | 49.1 | A | 60.8 | 0.3 | 27 26 47 | O 43%, Cu 36%, As 15% |
| 210.0 | 47.6 | A | 39.8 | 0.2 | 1 99 0 | O 52%, As 17%, Cu 16% |
| 212.1 | 47.2 | A | 3.59 | 0.0 | 4 11 85 | O 58%, Cu 21%, As 16% |
| 215.4 | 46.4 | A | 27.4 | 0.1 | 7 7 85 | O 49%, Cu 23%, As 18% |
| 218.6 | 45.7 | A | 106 | 0.5 | 64 15 21 | O 58%, As 21% |
| 228.5 | 43.8 | A | 103 | 0.5 | 3 55 42 | O 63%, As 18%, Cu 16% |
| 234.6 | 42.6 | A | 17.7 | 0.1 | 35 64 0 | O 65%, Cu 19% |
| 241.6 | 41.4 | A | 70.6 | 0.3 | 94 5 1 | O 65%, Cu 18% |
| 245.6 | 40.7 | A | 125 | 0.6 | 48 52 0 | O 84% |
| 247.9 | 40.3 | A | 55.7 | 0.3 | 87 6 7 | O 60%, Cu 20% |
| 253.5 | 39.5 | A | 37.9 | 0.2 | 53 46 1 | O 70% |
| 257.7 | 38.8 | A | 6.30 | 0.0 | 73 24 3 | O 83% |
| 259.9 | 38.5 | A | 7.65 | 0.0 | 94 2 4 | O 76%, Cu 17% |
| 264.6 | 37.8 | A | 5.48 | 0.0 | 23 72 5 | O 81% |
| 278.8 | 35.9 | A | 81.2 | 0.4 | 0 46 54 | O 63%, Cu 16% |
| 283.3 | 35.3 | A | 14.2 | 0.1 | 9 0 91 | O 72%, Cu 18% |
| 286.1 | 35.0 | A | 19.8 | 0.1 | 1 0 99 | O 73%, Cu 20% |
| 293.7 | 34.1 | A | 28.7 | 0.1 | 53 33 14 | O 74% |
| 295.7 | 33.8 | A | 10.5 | 0.1 | 40 58 2 | O 67%, Cu 16% |
| 297.4 | 33.6 | A | 78.6 | 0.4 | 2 81 17 | O 75% |
| 307.7 | 32.5 | A | 218 | 1.1 | 75 17 8 | O 72%, Cu 15% |
| 309.1 | 32.4 | A | 187 | 0.9 | 24 69 7 | O 74% |
| 314.3 | 31.8 | A | 35.0 | 0.2 | 91 1 8 | O 79% |
| 317.9 | 31.5 | A | 98.4 | 0.5 | 35 47 18 | O 61%, Cu 21% |
| 337.5 | 29.6 | A | 335 | 1.6 | 40 55 5 | O 63%, Cu 20% |
| 342.3 | 29.2 | A | 134 | 0.7 | 79 12 8 | O 62%, Cu 22% |
| 351.5 | 28.4 | A | 1.11 | 0.0 | 58 24 18 | O 72%, Cu 19% |
| 359.6 | 27.8 | A | 16.3 | 0.1 | 1 3 96 | O 69% |
| 405.6 | 24.7 | A | 93.4 | 0.5 | 67 2 31 | O 92% |
| 414.2 | 24.1 | A | 55.3 | 0.3 | 43 13 44 | O 82% |
| 418.3 | 23.9 | A | 198 | 1.0 | 15 58 27 | O 84% |
| 418.8 | 23.9 | A | 114 | 0.6 | 31 33 36 | O 91% |
| 423.1 | 23.6 | A | 67.1 | 0.3 | 19 73 8 | O 93% |
| 424.5 | 23.6 | A | 231 | 1.1 | 1 43 56 | O 89% |
| 435.4 | 23.0 | A | 12.3 | 0.1 | 26 36 38 | O 91% |
| 437.8 | 22.8 | A | 61.8 | 0.3 | 24 72 4 | O 94% |
| 440.5 | 22.7 | A | 313 | 1.5 | 44 46 9 | O 88% |
| 448.3 | 22.3 | A | 106 | 0.5 | 56 42 2 | O 88% |
| 455.9 | 21.9 | A | 43.7 | 0.2 | 0 75 24 | O 92% |
| 459.6 | 21.8 | A | 27.4 | 0.1 | 3 1 96 | O 73%, Cu 21% |
| 467.7 | 21.4 | A | 193 | 0.9 | 17 23 60 | O 88% |
| 472.0 | 21.2 | A | 364 | 1.8 | 11 0 89 | O 83% |
| 474.8 | 21.1 | A | 741 | 3.6 | 0 1 99 | O 79%, Cu 17% |
| 485.2 | 20.6 | A | 190 | 0.9 | 4 0 96 | O 78%, Cu 20% |
| 491.0 | 20.4 | A | 202 | 1.0 | 6 4 90 | O 77%, Cu 20% |
| 498.8 | 20.0 | A | 256 | 1.3 | 45 18 37 | O 82%, Cu 16% |
| 504.0 | 19.8 | A | 193 | 0.9 | 8 2 90 | O 78%, Cu 20% |
| 507.6 | 19.7 | A | 387 | 1.9 | 24 10 66 | O 79%, Cu 19% |
| 510.8 | 19.6 | A | 55.5 | 0.3 | 50 45 5 | O 82%, Cu 15% |
| 515.5 | 19.4 | A | 151 | 0.7 | 55 27 18 | O 81%, Cu 18% |
| 536.2 | 18.6 | A | 211 | 1.0 | 11 64 25 | O 75%, P 22% |
| 569.7 | 17.6 | A | 321 | 1.6 | 82 17 1 | O 81% |
| 582.3 | 17.2 | A | 520 | 2.5 | 0 1 99 | O 77%, P 18% |
| 686.4 | 14.6 | A | 950 | 4.6 | 40 1 59 | O 89% |
| 694.3 | 14.4 | A | 1142 | 5.6 | 25 3 72 | O 88% |
| 700.0 | 14.3 | A | 578 | 2.8 | 0 96 4 | O 93% |
| 708.4 | 14.1 | A | 265 | 1.3 | 11 86 3 | O 93% |
| 715.4 | 14.0 | A | 50.3 | 0.2 | 0 29 70 | O 94% |
| 724.8 | 13.8 | A | 675 | 3.3 | 98 2 1 | O 76%, V 23% |
| 729.9 | 13.7 | A | 542 | 2.7 | 33 39 29 | O 89% |
| 735.3 | 13.6 | A | 424 | 2.1 | 3 8 89 | O 85% |
| 739.1 | 13.5 | A | 381 | 1.9 | 0 94 6 | O 88% |
| 741.0 | 13.5 | A | 291 | 1.4 | 21 68 11 | O 85% |
| 744.1 | 13.4 | A | 787 | 3.9 | 0 2 98 | O 83%, As 17% |
| 762.0 | 13.1 | A | 739 | 3.6 | 8 47 45 | O 81% |
| 764.2 | 13.1 | A | 783 | 3.8 | 39 59 2 | O 83%, As 16% |
| 766.0 | 13.1 | A | 91.3 | 0.4 | 8 1 92 | O 85% |
| 774.2 | 12.9 | A | 403 | 2.0 | 36 41 23 | O 91% |
| 775.7 | 12.9 | A | 267 | 1.3 | 70 18 13 | O 83%, As 17% |
| 778.5 | 12.8 | A | 262 | 1.3 | 35 36 29 | O 86% |
| 787.1 | 12.7 | A | 608 | 3.0 | 51 29 20 | O 81%, As 18% |
| 793.4 | 12.6 | A | 21.4 | 0.1 | 60 35 5 | O 80%, As 20% |
| 798.3 | 12.5 | A | 295 | 1.4 | 40 40 20 | O 80%, As 19% |
| 914.1 | 10.9 | A | 10.6 | 0.1 | 43 0 57 | O 99%; stretches P–O |
| 971.5 | 10.3 | A | 714 | 3.5 | 35 16 49 | O 60%, P 39%; stretches P–O |
| 991.6 | 10.1 | A | 746 | 3.7 | 16 28 56 | O 59%, P 41%; stretches P–O |
| 1011.1 | 9.9 | A | 913 | 4.5 | 42 50 8 | O 58%, P 42%; stretches P–O |

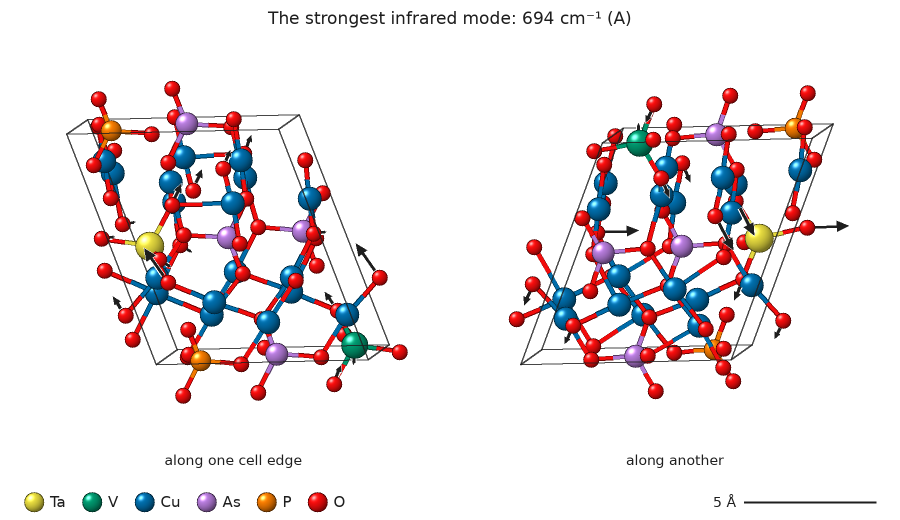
The strongest infrared mode of polymorph S51 of TaVCu18As3PO24, at 694 cm⁻¹ (A). Its kinetic energy and motion: O 88%. The arrows give the atoms' displacements, much enlarged and seen along two edges of the cell. Those under 15% of the largest are left out.

## The spectrum

A line's oscillator tensor is S(αβ) = 4π(e²/4πε₀) p(α) p(β)/V, with e²/4πε₀ = 14.400 eV Å and V = 549.31 Å³, times 521.47² to put it in cm⁻². With ε∞, from the permittivity's run, in the last row:

| cm⁻¹ | S xx | yy | zz | yz | xz | xy |
| --- | --- | --- | --- | --- | --- | --- |
| 46.0 | 93 | 6 | 124 | 28 | 107 | 24 |
| 51.9 | 153 | 0 | 25 | 3 | -62 | -9 |
| 53.4 | 111 | 18 | 0 | 0 | 1 | 45 |
| 57.2 | 156 | 42 | 118 | 70 | 136 | 81 |
| 59.6 | 305 | 27 | 80 | -46 | 157 | -90 |
| 60.7 | 9 | 7 | 1 | 3 | -4 | -8 |
| 63.5 | 283 | 1416 | 923 | 1143 | 511 | 634 |
| 67.6 | 71 | 259 | 32 | 91 | 48 | 135 |
| 70.5 | 182 | 1 | 0 | 1 | 7 | 13 |
| 73.7 | 35 | 2 | 91 | -12 | 56 | -7 |
| 75.0 | 209 | 486 | 1 | -25 | -16 | 319 |
| 76.1 | 482 | 8 | 140 | -33 | 260 | -61 |
| 78.5 | 1 | 124 | 434 | -232 | -18 | 10 |
| 81.1 | 95 | 68 | 1347 | -303 | 359 | -81 |
| 82.8 | 13 | 22 | 35 | 27 | 21 | 17 |
| 83.8 | 42 | 13 | 75 | -31 | -56 | 23 |
| 85.4 | 3 | 9 | 63 | -24 | 13 | -5 |
| 86.1 | 7 | 86 | 296 | -160 | 45 | -24 |
| 87.4 | 39 | 63 | 120 | 87 | -69 | -50 |
| 89.2 | 162 | 34 | 1221 | 203 | 444 | 74 |
| 91.2 | 12 | 13 | 15 | -14 | -14 | 12 |
| 92.3 | 73 | 272 | 1 | -16 | 8 | -141 |
| 96.2 | 0 | 35 | 382 | 115 | -5 | -1 |
| 98.5 | 2674 | 0 | 743 | -13 | 1410 | -24 |
| 99.8 | 100 | 656 | 844 | 744 | 290 | 256 |
| 101.9 | 92 | 0 | 74 | 5 | 82 | 6 |
| 103.5 | 3438 | 38 | 2218 | 291 | 2762 | 362 |
| 105.2 | 1613 | 4107 | 912 | 1935 | -1213 | -2574 |
| 105.9 | 91 | 189 | 20 | -61 | 42 | -131 |
| 108.1 | 47 | 1190 | 850 | 1006 | -201 | -238 |
| 108.3 | 665 | 574 | 1456 | 915 | 984 | 618 |
| 111.3 | 8 | 160 | 85 | -117 | 26 | -36 |
| 111.9 | 93 | 141 | 12 | -41 | -34 | 114 |
| 114.9 | 125 | 176 | 87 | -124 | -104 | 148 |
| 115.2 | 8 | 14 | 131 | -42 | -32 | 10 |
| 118.8 | 60 | 183 | 299 | -234 | -134 | 105 |
| 123.8 | 14 | 2 | 158 | 16 | -48 | -5 |
| 125.8 | 497 | 98 | 451 | 210 | -473 | -221 |
| 128.1 | 83 | 79 | 71 | -75 | 77 | -81 |
| 132.0 | 133 | 35 | 347 | 110 | -215 | -68 |
| 133.9 | 228 | 1455 | 311 | -672 | 266 | -576 |
| 135.7 | 116 | 172 | 74 | -113 | -92 | 141 |
| 137.9 | 904 | 705 | 510 | -599 | -679 | 798 |
| 141.4 | 327 | 102 | 582 | -244 | -437 | 183 |
| 142.6 | 582 | 1166 | 37 | -208 | 147 | -824 |
| 144.7 | 383 | 633 | 1005 | -798 | -621 | 493 |
| 146.0 | 7135 | 12434 | 7486 | -9648 | -7308 | 9419 |
| 148.6 | 260 | 102 | 827 | -291 | -464 | 163 |
| 151.7 | 859 | 561 | 101 | -238 | 295 | -694 |
| 152.9 | 242 | 8014 | 1051 | -2902 | -504 | 1392 |
| 154.2 | 40 | 4 | 48 | 14 | -44 | -12 |
| 156.6 | 0 | 53 | 125 | -82 | 7 | -5 |
| 158.7 | 0 | 151 | 99 | -122 | -5 | 7 |
| 161.1 | 230 | 1502 | 59 | -298 | 117 | -588 |
| 167.3 | 4070 | 3419 | 65 | -471 | 514 | -3730 |
| 168.8 | 4571 | 442 | 249 | -332 | 1068 | -1421 |
| 170.1 | 672 | 2649 | 532 | -1187 | 598 | -1334 |
| 173.1 | 19 | 9 | 78 | -27 | 39 | -14 |
| 175.3 | 1004 | 2826 | 1238 | -1871 | -1115 | 1685 |
| 180.1 | 3775 | 1247 | 1013 | -1124 | -1956 | 2170 |
| 183.9 | 623 | 2464 | 295 | -853 | -429 | 1239 |
| 195.9 | 2429 | 4448 | 436 | -1392 | 1029 | -3287 |
| 197.4 | 588 | 1941 | 424 | -908 | 499 | -1068 |
| 200.0 | 2783 | 814 | 1156 | -970 | -1794 | 1505 |
| 203.8 | 1519 | 1457 | 2614 | -1951 | -1992 | 1487 |
| 210.0 | 27 | 3627 | 3 | -104 | -9 | 311 |
| 212.1 | 12 | 37 | 281 | -102 | 59 | -21 |
| 215.4 | 183 | 183 | 2154 | -628 | -628 | 183 |
| 218.6 | 6295 | 1469 | 2009 | 1718 | 3557 | 3041 |
| 228.5 | 239 | 5255 | 4007 | -4589 | -980 | 1122 |
| 234.6 | 573 | 1044 | 7 | 84 | -62 | -773 |
| 241.6 | 6086 | 327 | 79 | 160 | 692 | 1410 |
| 245.6 | 5481 | 5962 | 19 | 336 | -322 | -5716 |
| 247.9 | 4459 | 285 | 370 | -325 | -1285 | 1127 |
| 253.5 | 1851 | 1604 | 31 | 225 | 241 | 1723 |
| 257.7 | 421 | 142 | 17 | -48 | -84 | 244 |
| 259.9 | 663 | 15 | 25 | 20 | -129 | -101 |
| 264.6 | 115 | 361 | 27 | -99 | -56 | 204 |
| 278.8 | 1 | 3442 | 4013 | 3717 | 74 | 68 |
| 283.3 | 123 | 0 | 1179 | 15 | 381 | 5 |
| 286.1 | 13 | 6 | 1798 | -101 | -152 | 9 |
| 293.7 | 1405 | 868 | 363 | -562 | -714 | 1104 |
| 295.7 | 387 | 563 | 16 | -95 | 79 | -467 |
| 297.4 | 136 | 5842 | 1248 | 2700 | -411 | -890 |
| 307.7 | 15097 | 3393 | 1566 | 2305 | 4862 | 7157 |
| 309.1 | 4066 | 11859 | 1232 | 3822 | -2238 | -6944 |
| 314.3 | 2943 | 26 | 252 | -80 | 861 | -275 |
| 317.9 | 3137 | 4271 | 1638 | 2645 | 2267 | 3660 |
| 337.5 | 12316 | 16857 | 1606 | -5203 | 4447 | -14409 |
| 342.3 | 9750 | 1489 | 1033 | 1240 | -3174 | -3810 |
| 351.5 | 59 | 24 | 19 | -21 | 33 | -38 |
| 359.6 | 9 | 48 | 1444 | 262 | -115 | -21 |
| 405.6 | 5741 | 187 | 2653 | -705 | -3902 | 1037 |
| 414.2 | 2197 | 661 | 2225 | 1213 | 2211 | 1205 |
| 418.3 | 2768 | 10518 | 4910 | 7186 | 3686 | 5395 |
| 418.8 | 3211 | 3518 | 3781 | -3647 | -3484 | 3361 |
| 423.1 | 1165 | 4493 | 507 | -1509 | -768 | 2288 |
| 424.5 | 243 | 9118 | 11903 | -10418 | -1700 | 1487 |
| 435.4 | 292 | 406 | 429 | 417 | 354 | 344 |
| 437.8 | 1363 | 4117 | 199 | 905 | 521 | 2369 |
| 440.5 | 12741 | 13359 | 2682 | 5985 | 5845 | 13046 |
| 448.3 | 5451 | 4123 | 183 | 869 | -999 | -4741 |
| 455.9 | 6 | 3027 | 980 | -1723 | -78 | 138 |
| 459.6 | 72 | 27 | 2417 | -255 | -417 | 44 |
| 467.7 | 3031 | 4083 | 10615 | -6584 | 5672 | -3518 |
| 472.0 | 3564 | 15 | 29822 | 671 | -10310 | -232 |
| 474.8 | 62 | 511 | 67489 | -5870 | -2042 | 178 |
| 485.2 | 677 | 82 | 16687 | 1167 | -3360 | -235 |
| 491.0 | 1140 | 651 | 16735 | -3300 | 4367 | -861 |
| 498.8 | 10526 | 4282 | 8751 | -6121 | 9598 | -6713 |
| 504.0 | 1480 | 316 | 15959 | -2246 | 4860 | -684 |
| 507.6 | 8492 | 3700 | 23364 | 9298 | -14086 | -5605 |
| 510.8 | 2544 | 2285 | 269 | -785 | 828 | -2411 |
| 515.5 | 7666 | 3698 | 2549 | 3070 | -4420 | -5324 |
| 536.2 | 2143 | 12330 | 4898 | 7771 | 3240 | 5141 |
| 569.7 | 24113 | 4985 | 431 | 1466 | -3224 | -10964 |
| 582.3 | 56 | 517 | 47215 | -4941 | -1629 | 170 |
| 686.4 | 34573 | 1301 | 51399 | 8178 | -42155 | -6707 |
| 694.3 | 26184 | 2871 | 75859 | 14757 | 44568 | 8670 |
| 700.0 | 160 | 50729 | 2180 | -10515 | -590 | 2845 |
| 708.4 | 2645 | 20963 | 742 | 3943 | -1401 | -7446 |
| 715.4 | 12 | 1354 | 3260 | -2101 | 200 | -129 |
| 724.8 | 60709 | 964 | 392 | -614 | -4877 | 7648 |
| 729.9 | 16273 | 19280 | 14249 | -16574 | -15227 | 17713 |
| 735.3 | 1148 | 3086 | 34758 | -10357 | 6316 | -1882 |
| 739.1 | 13 | 32867 | 2108 | -8323 | 164 | -646 |
| 741.0 | 5696 | 18029 | 2981 | -7331 | -4121 | 10134 |
| 744.1 | 225 | 1217 | 70915 | -9291 | -3993 | 523 |
| 762.0 | 5357 | 31819 | 30760 | 31285 | -12836 | -13056 |
| 764.2 | 27902 | 42603 | 1404 | -7735 | 6260 | -34477 |
| 766.0 | 635 | 48 | 7711 | -606 | 2212 | -174 |
| 774.2 | 13237 | 15342 | 8490 | 11413 | 10601 | 14251 |
| 775.7 | 17074 | 4314 | 3178 | 3703 | -7366 | -8582 |
| 778.5 | 8381 | 8721 | 6965 | 7794 | 7641 | 8550 |
| 787.1 | 28399 | 16052 | 11416 | 13537 | 18006 | 21351 |
| 793.4 | 1176 | 691 | 103 | 266 | 347 | 902 |
| 798.3 | 10922 | 10726 | 5414 | 7621 | 7690 | 10823 |
| 914.1 | 421 | 3 | 551 | -38 | -482 | 33 |
| 971.5 | 23179 | 10322 | 32131 | 18212 | -27291 | -15468 |
| 991.6 | 11067 | 19228 | 38259 | -27123 | 20577 | -14588 |
| 1011.1 | 35574 | 41527 | 6769 | 16765 | 15517 | 38435 |
| ε∞ | 7.144 | 7.029 | 7.654 | -0.228 | -0.250 | -0.057 |

Each line is a damped oscillator, which adds S/(ω₀² − ω² − iγω) to ε∞. A harmonic calculation gives no γ, so for drawing and tabulating the curves it is set to 3 cm⁻¹ plus 2% of ω₀, which is a setting and not a result. The peaks' heights rest on that, and their areas don't. With the complex index N = √ε, the reflectivity at normal incidence is |(N − 1)/(N + 1)|² and the absorption coefficient is 4πω Im N, with ω in cm⁻¹. Where a line is strong enough for its longitudinal frequency to lie well above it compared with the damping, the real part of the permittivity along its polarisation is negative over much of the range between the two, so light of that polarisation is strongly reflected there (a reststrahlen band), with a peak reflectivity that depends on the assumed damping. The permittivity has off-diagonal entries, which mix the polarisations, so these curves from its diagonal are approximate.

| cm⁻¹ | ε xx (real, imaginary) | ε yy (real, imaginary) | ε zz (real, imaginary) | Reflectivity along x, y, z (%) | Mean absorption (cm⁻¹) |
| --- | --- | --- | --- | --- | --- |
| 15 | 11.84, 0.02 | 12.17, 0.02 | 12.50, 0.02 | 30.2 30.7 31.2 | 0.660 |
| 30 | 12.10, 0.07 | 12.41, 0.06 | 12.76, 0.07 | 30.6 31.1 31.6 | 3.42 |
| 45 | 12.92, 0.62 | 12.99, 0.18 | 13.51, 0.70 | 31.9 32.0 32.8 | 38.9 |
| 60 | 12.17, 2.01 | 15.18, 1.86 | 14.48, 1.65 | 31.2 35.2 34.3 | 187 |
| 75 | 12.60, 2.32 | 12.16, 2.04 | 14.67, 1.80 | 31.9 31.2 34.6 | 268 |
| 90 | 14.03, 1.48 | 13.70, 1.15 | 11.51, 3.94 | 33.6 33.1 31.3 | 349 |
| 105 | 7.50, 9.47 | 14.25, 9.87 | 9.89, 7.41 | 35.3 39.5 33.4 | 1700 |
| 120 | 9.98, 0.97 | 11.52, 1.30 | 9.70, 1.39 | 27.1 29.9 26.7 | 285 |
| 135 | 12.92, 2.21 | 15.66, 4.16 | 12.18, 2.15 | 32.3 36.6 31.2 | 642 |
| 150 | 6.91, 4.82 | 7.85, 11.22 | 5.16, 5.16 | 26.0 38.2 24.9 | 2271 |
| 165 | 13.04, 5.26 | 8.45, 5.05 | 8.72, 0.96 | 34.3 28.4 24.6 | 1184 |
| 180 | 7.29, 4.68 | 6.45, 3.82 | 8.80, 1.68 | 26.2 23.3 25.1 | 1383 |
| 195 | 9.59, 3.37 | 8.82, 5.14 | 10.46, 1.36 | 28.0 29.0 28.1 | 1290 |
| 210 | 8.42, 1.59 | 6.56, 3.60 | 9.56, 1.55 | 24.3 23.1 26.5 | 1057 |
| 225 | 7.59, 1.69 | 8.27, 2.50 | 9.18, 1.92 | 22.6 24.7 26.0 | 991 |
| 240 | 10.94, 4.67 | 7.87, 2.04 | 8.55, 0.51 | 31.2 23.5 24.1 | 1145 |
| 255 | 5.30, 2.49 | 6.25, 1.60 | 9.40, 0.32 | 18.4 19.3 25.8 | 958 |
| 270 | 7.31, 0.60 | 8.14, 0.78 | 10.47, 0.58 | 21.3 23.3 27.9 | 382 |
| 285 | 9.09, 0.72 | 8.64, 1.23 | 9.26, 1.86 | 25.3 24.5 26.1 | 756 |
| 300 | 11.07, 2.38 | 8.88, 3.36 | 9.53, 0.94 | 29.6 26.8 26.2 | 1334 |
| 315 | 5.81, 4.16 | 5.86, 3.46 | 9.47, 1.02 | 23.1 21.6 26.1 | 2202 |
| 330 | 8.41, 2.12 | 8.15, 2.17 | 9.93, 0.46 | 24.7 24.2 26.9 | 1125 |
| 345 | 3.88, 3.56 | 4.23, 2.10 | 9.89, 0.61 | 18.9 15.0 26.8 | 2060 |
| 360 | 5.92, 0.57 | 6.23, 0.47 | 10.40, 0.63 | 17.6 18.4 27.8 | 466 |
| 375 | 7.08, 0.33 | 7.26, 0.31 | 10.96, 0.31 | 20.6 21.1 28.7 | 263 |
| 390 | 8.02, 0.42 | 8.17, 0.39 | 11.85, 0.46 | 22.9 23.2 30.3 | 341 |
| 405 | 8.65, 1.82 | 9.54, 0.99 | 13.04, 1.49 | 24.9 26.3 32.3 | 1143 |
| 420 | 7.63, 2.17 | 8.80, 5.12 | 12.62, 4.07 | 23.1 28.9 32.9 | 3141 |
| 435 | 8.71, 2.19 | 7.38, 3.34 | 11.76, 1.94 | 25.3 24.1 30.5 | 2277 |
| 450 | 6.29, 1.99 | 5.22, 2.27 | 14.43, 2.19 | 19.9 17.8 34.4 | 2196 |
| 465 | 7.52, 1.23 | 6.06, 1.28 | 19.04, 8.23 | 22.1 18.5 41.8 | 2738 |
| 480 | 7.57, 0.95 | 6.49, 0.62 | 4.13, 11.92 | 22.0 19.2 40.3 | 4733 |
| 495 | 8.60, 2.11 | 7.37, 1.05 | 4.92, 6.92 | 25.0 21.6 29.4 | 3909 |
| 510 | 6.65, 2.89 | 6.91, 1.59 | 2.07, 6.12 | 22.0 20.9 28.7 | 4979 |
| 525 | 6.19, 0.96 | 7.00, 0.93 | 4.31, 1.63 | 18.6 20.6 14.1 | 1659 |
| 540 | 7.00, 0.67 | 6.13, 1.50 | 5.80, 1.27 | 20.5 18.9 17.8 | 1561 |
| 555 | 7.98, 0.78 | 6.74, 0.45 | 7.37, 0.84 | 22.9 19.8 21.5 | 885 |
| 570 | 7.04, 3.09 | 6.96, 0.81 | 9.20, 1.84 | 23.1 20.5 26.0 | 2442 |
| 585 | 6.35, 0.67 | 7.05, 0.31 | 5.52, 5.12 | 18.8 20.5 25.1 | 2928 |
| 600 | 7.11, 0.30 | 7.44, 0.19 | 5.96, 1.07 | 20.7 21.5 18.0 | 780 |
| 615 | 7.61, 0.24 | 7.79, 0.18 | 7.28, 0.56 | 21.9 22.3 21.2 | 465 |
| 630 | 8.08, 0.26 | 8.16, 0.21 | 8.25, 0.50 | 23.0 23.2 23.4 | 449 |
| 645 | 8.62, 0.35 | 8.59, 0.28 | 9.23, 0.62 | 24.2 24.1 25.5 | 566 |
| 660 | 9.39, 0.61 | 9.18, 0.43 | 10.57, 1.05 | 25.9 25.4 28.2 | 920 |
| 675 | 10.69, 1.72 | 10.13, 0.86 | 12.83, 2.95 | 28.6 27.4 32.5 | 2281 |
| 690 | 8.87, 4.85 | 11.57, 2.76 | 9.98, 9.49 | 28.6 30.6 36.4 | 7417 |
| 705 | 7.88, 2.68 | 8.06, 5.45 | 5.00, 4.31 | 24.2 28.5 22.4 | 6730 |
| 720 | 9.39, 5.09 | 8.21, 3.16 | 8.18, 3.27 | 29.7 25.4 25.4 | 5750 |
| 735 | 4.83, 4.00 | 8.40, 5.54 | 8.42, 7.30 | 21.3 29.1 32.0 | 9013 |
| 750 | 6.47, 2.29 | 6.57, 4.33 | 3.11, 6.23 | 20.7 24.5 27.9 | 8282 |
| 765 | 6.75, 4.34 | 4.87, 6.86 | 3.09, 4.67 | 24.8 29.2 22.6 | 10409 |
| 780 | 4.60, 4.44 | 2.91, 4.02 | 2.91, 2.89 | 22.4 20.1 15.3 | 8926 |
| 795 | 3.25, 2.71 | 2.93, 2.30 | 3.22, 1.60 | 15.0 12.9 10.9 | 5878 |
| 810 | 3.74, 0.98 | 3.48, 0.92 | 3.94, 0.69 | 11.0 10.0 11.3 | 2269 |
| 825 | 4.59, 0.44 | 4.32, 0.44 | 4.68, 0.37 | 13.3 12.4 13.6 | 1015 |
| 840 | 5.11, 0.27 | 4.86, 0.27 | 5.17, 0.26 | 15.0 14.2 15.2 | 625 |
| 855 | 5.47, 0.19 | 5.23, 0.20 | 5.54, 0.20 | 16.1 15.3 16.3 | 452 |
| 870 | 5.74, 0.15 | 5.51, 0.16 | 5.84, 0.17 | 16.9 16.2 17.2 | 363 |
| 885 | 5.97, 0.13 | 5.74, 0.13 | 6.10, 0.15 | 17.6 16.9 18.0 | 321 |
| 900 | 6.17, 0.13 | 5.95, 0.12 | 6.34, 0.16 | 18.2 17.5 18.6 | 319 |
| 915 | 6.35, 0.16 | 6.14, 0.13 | 6.57, 0.20 | 18.7 18.1 19.3 | 367 |
| 930 | 6.56, 0.18 | 6.34, 0.15 | 6.83, 0.23 | 19.2 18.6 20.0 | 427 |
| 945 | 6.83, 0.28 | 6.58, 0.22 | 7.19, 0.39 | 20.0 19.3 20.9 | 669 |
| 960 | 7.17, 0.69 | 6.88, 0.46 | 7.66, 0.98 | 20.9 20.1 22.2 | 1579 |
| 975 | 6.58, 1.30 | 6.83, 0.91 | 6.85, 1.96 | 19.9 20.2 21.2 | 3251 |
| 990 | 6.51, 1.15 | 6.77, 1.41 | 6.16, 2.16 | 19.5 20.4 19.8 | 3824 |
| 1005 | 6.38, 1.53 | 6.33, 1.83 | 5.38, 1.12 | 19.6 19.8 16.4 | 3788 |
| 1020 | 5.24, 1.09 | 4.96, 1.27 | 5.55, 0.52 | 16.0 15.4 16.5 | 2696 |
| 1035 | 5.52, 0.37 | 5.28, 0.43 | 5.87, 0.24 | 16.3 15.6 17.3 | 958 |
| 1050 | 5.79, 0.18 | 5.59, 0.21 | 6.10, 0.14 | 17.1 16.5 17.9 | 482 |
| 1065 | 5.97, 0.11 | 5.79, 0.12 | 6.25, 0.10 | 17.6 17.0 18.4 | 302 |
| 1080 | 6.10, 0.08 | 5.92, 0.08 | 6.37, 0.07 | 17.9 17.4 18.7 | 214 |
| 1095 | 6.19, 0.06 | 6.02, 0.06 | 6.47, 0.06 | 18.2 17.7 19.0 | 164 |
| 1110 | 6.26, 0.05 | 6.10, 0.05 | 6.55, 0.05 | 18.4 18.0 19.2 | 131 |
| 1125 | 6.32, 0.04 | 6.17, 0.04 | 6.61, 0.04 | 18.6 18.1 19.4 | 109 |
| 1140 | 6.37, 0.03 | 6.22, 0.03 | 6.67, 0.03 | 18.7 18.3 19.5 | 93.5 |
| 1155 | 6.42, 0.03 | 6.27, 0.03 | 6.72, 0.03 | 18.8 18.4 19.6 | 81.5 |
| 1170 | 6.46, 0.02 | 6.31, 0.02 | 6.77, 0.03 | 18.9 18.5 19.8 | 72.1 |
| 1185 | 6.49, 0.02 | 6.35, 0.02 | 6.81, 0.02 | 19.0 18.6 19.9 | 64.6 |

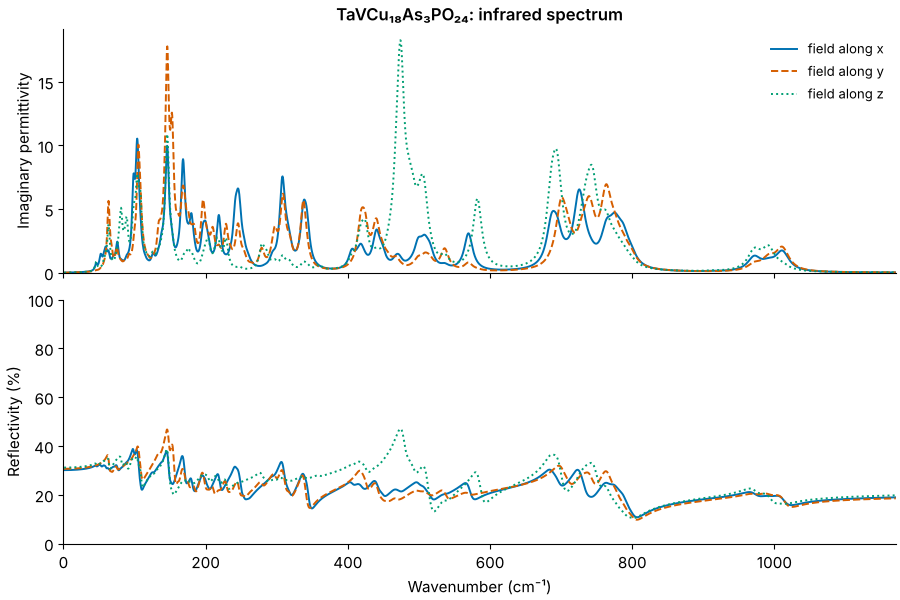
The imaginary permittivity (top) and the reflectivity at normal incidence (bottom) of polymorph S51 of TaVCu18As3PO24, for light polarised along each Cartesian axis. Each line has an assumed width of 3 cm⁻¹ plus 2% of its frequency.

Without damping, the widest bands of negative permittivity are 787–791 cm⁻¹ along x; 764–769 cm⁻¹ along y; 744–751 cm⁻¹ along z. The widest bands were found on a grid that stops at some weak modes' narrow breaks and steps over others; with no break under 0.5 cm⁻¹ ending one, the widest is 694–702 cm⁻¹ along z; only bands with an end that moves by over 3% are named, and only for this ordering.

## Error bars

The whole strength is 20432 ± 18 km/mol per formula unit. Worked out again, it changes by 17.4 with the Born charges raised by the program's estimate of their error.

The error bars are numerical, and rounded up. They leave out the functional's own error, which is usually the larger, and all effects of temperature.

## Limits

Widths are assumed. Overtones, combinations, free carriers and the shifts that a powder's grains cause are left out.
